# Band edges against the vacuum: YScAl16Hg2O28, polymorph F2

The nominal charges in YScAl16Hg2O28 are Y +3, Sc +3, Al +3, Hg +1 and O -2.

## Set-up

The slabs are cut from F2-1, the ordering of polymorph F2 that stands for the most weight at 300 K, 99%. The slabs are those of the surface energies, with the same indices.

A crystal's levels have no zero of their own, so a slab ties them to the vacuum. A thin slab's own levels are moved by its faces and by confinement, so the crystal's edges are carried into it instead, by the potential at the cores of the atoms in its middle. The ionisation energy runs from the valence top to the vacuum, and the electron affinity from the conduction bottom. Both depend on the face, through its dipole.

## The crystal

In r²SCAN+rVV10 on a 4×3×3 mesh, VASP printed the potential at each atom's core, and the levels at the k-points of the two edges:

```
 average (electrostatic) potential at core
       1-116.1978       2-116.9905       3-117.4923       4-116.9553       5-116.8336
       6-117.2360       7-117.2431       8-117.0068       9-116.5071      10-117.3172
      11-116.3786      12-117.1059      13-117.2511      14-117.2194      15-117.5817
      16-117.0287      17-117.0989      18-116.8157      19-117.6065      20-117.1415
      21-116.9406      22-117.0229      23-117.3894      24-117.0674      25-116.7257
      26-118.0451      27-116.8751      28-116.6108      29 -75.2544      30 -75.2372
      31 -75.5575      32 -75.3618      33 -75.3082      34 -75.5531      35 -75.4426
      36 -75.4652      37 -75.2783      38 -75.4070      39 -75.3770      40 -75.4453
      41 -75.4790      42 -75.6347      43 -75.3365      44 -75.3573      45-100.9497
      46 -37.3016      47 -93.7270      48 -93.7718

 k-point    16 :       0.0000   -0.3333    0.3333
  band No.  band energies     occupation 
    137       4.8401      2.00000
    138       5.0763      2.00000
    139       5.5422      2.00000
    140       8.6350      0.00000
    141       9.7835      0.00000
    142      10.2811      0.00000
```

The highest filled level is 5.542 eV and the lowest empty one 8.635, on the crystal's own zero. The band structure of this state, which has more k-points and is given with its DFT results, found its top 0.000 eV above the mesh's, so at 5.542 eV, and a gap of 3.093.

## The (001) face

The slab has 48 atoms in 1 repeat of the crystal, and as cut is 9.7 Å thick. No thicker one was run in DFT.

This is VASP's electrostatic energy of an electron, averaged over planes, on the slab's own zero. Each pair is a height above the slab's middle in Å and the energy in eV.

```
−12.02 5.616; −11.52 5.616; −11.02 5.616; −10.52 5.616; −10.02 5.617; −9.52 5.617; −9.02 5.617; −8.52 5.617; −8.02 5.618; −7.52 5.618; −7.02 5.618; −6.52 5.617; −6.02 5.605; −5.52 5.534; −5.02 5.148; −4.52 3.160; −4.02 2.515; −3.52 −0.130; −3.02 −4.769; −2.52 −8.626; −2.02 −11.308; −1.52 −9.773; −1.02 −7.193; −0.52 −4.382; −0.02 −12.205; 0.48 −8.581; 0.98 −14.121; 1.48 −12.555; 1.98 −13.115; 2.48 −5.717; 2.98 −2.587; 3.48 −3.631; 3.98 −3.858; 4.48 −8.464; 4.98 −5.736; 5.48 −0.592; 5.98 2.491; 6.48 3.227; 6.98 3.385; 7.48 3.419; 7.98 3.425; 8.48 3.426; 8.98 3.424; 9.48 3.423; 9.98 3.422; 10.48 3.420; 10.98 3.420; 11.48 3.419; 11.98 3.419
```

The vacuum level, read 1.5 Å from the cell's edge, is 5.616 eV below the slab and 3.420 above it. It changes by 0.001 eV over the next 0.7 Å inward.

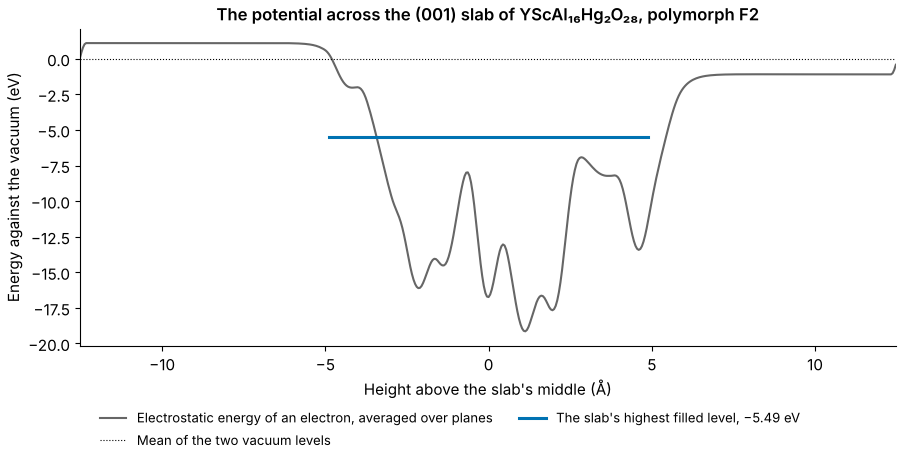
The potential across the (001) slab in r²SCAN+rVV10, with the slab's own highest filled level. The step at the cell's edge is the dipole correction.

VASP printed the potential at each atom's core, and the levels at the k-points of the slab's highest filled one and its lowest empty one:

```
 average (electrostatic) potential at core
       1-121.9575       2-123.6289       3-124.9940       4-124.8711       5-123.2925
       6-124.8271       7-123.3005       8-123.0908       9-122.9607      10-125.1272
      11-124.7358      12-124.7243      13-124.1194      14-124.6908      15-124.4117
      16-125.2475      17-124.9021      18-125.1405      19-124.2694      20-124.9280
      21-125.0735      22-124.7477      23-125.3907      24-125.1749      25-125.4998
      26-125.3095      27-124.1299      28-124.1592      29 -82.0144      30 -83.6241
      31 -82.1527      32 -82.0487      33 -82.5075      34 -82.6570      35 -82.6686
      36 -82.3081      37 -83.3417      38 -83.3819      39 -83.0401      40 -83.2342
      41 -83.1206      42 -83.4220      43 -83.3792      44 -83.3621      45-108.3381
      46 -45.2029      47-101.9825      48-101.9100

 k-point     5 :      -0.3333    0.3333    0.0000
  band No.  band energies     occupation 
    137      -1.9765      2.00000
    138      -1.5419      2.00000
    139      -0.9729      2.00000
    140      -0.5605      0.00000
    141       1.6999      0.00000
    142       2.2390      0.00000

 k-point     3 :       0.0000    0.3333    0.0000
  band No.  band energies     occupation 
    137      -1.9723      2.00000
    138      -1.5401      2.00000
    139      -0.9747      2.00000
    140      -0.6923      0.00000
    141       1.9061      0.00000
    142       2.4905      0.00000
```

The potential at each atom's core, in eV, is compared with that at the same site of the crystal. The atoms marked as inner give the shift between the two zeros, and the others show how far the face's influence reaches.

| Atom | Height (Å) | In the slab | In the crystal | Shift | Inner |
| --- | --- | --- | --- | --- | --- |
| O 1 | −4.38 | −121.957 | −117.389 | −4.568 |  |
| Al 29 | −3.17 | −82.014 | −75.479 | −6.535 |  |
| Al 31 | −3.09 | −82.153 | −75.254 | −6.898 |  |
| O 3 | −2.78 | −124.994 | −117.606 | −7.388 |  |
| Al 30 | −2.69 | −83.624 | −75.407 | −8.217 |  |
| O 4 | −2.53 | −124.871 | −117.582 | −7.289 |  |
| O 7 | −2.23 | −123.300 | −116.834 | −6.467 |  |
| O 6 | −2.21 | −124.827 | −117.023 | −7.804 |  |
| O 2 | −2.20 | −123.629 | −118.045 | −5.584 |  |
| O 5 | −2.16 | −123.293 | −117.007 | −6.286 |  |
| O 8 | −2.07 | −123.091 | −116.507 | −6.584 |  |
| O 9 | −2.01 | −122.961 | −116.198 | −6.763 |  |
| Al 32 | −1.48 | −82.049 | −75.635 | −6.414 | yes |
| Al 33 | −1.41 | −82.507 | −75.553 | −6.954 | yes |
| Al 34 | −1.40 | −82.657 | −75.278 | −7.379 | yes |
| Al 35 | −1.34 | −82.669 | −75.308 | −7.360 | yes |
| Al 36 | −1.08 | −82.308 | −75.237 | −7.071 | yes |
| O 10 | −0.26 | −125.127 | −117.243 | −7.884 | yes |
| O 11 | −0.10 | −124.736 | −117.099 | −7.637 | yes |
| O 12 | −0.10 | −124.724 | −117.106 | −7.618 | yes |
| O 13 | −0.09 | −124.119 | −116.941 | −7.179 | yes |
| O 14 | −0.09 | −124.691 | −117.219 | −7.471 | yes |
| O 15 | −0.03 | −124.412 | −117.067 | −7.344 | yes |
| O 16 | 0.03 | −125.248 | −117.492 | −7.755 | yes |
| O 17 | 0.15 | −124.902 | −117.317 | −7.585 | yes |
| Al 37 | 0.66 | −83.342 | −75.558 | −7.784 | yes |
| Al 38 | 0.86 | −83.382 | −75.465 | −7.917 | yes |
| Al 39 | 0.93 | −83.040 | −75.445 | −7.595 | yes |
| Al 40 | 1.22 | −83.234 | −75.443 | −7.792 | yes |
| Al 41 | 1.23 | −83.121 | −75.337 | −7.784 | yes |
| Al 42 | 1.30 | −83.422 | −75.362 | −8.060 | yes |
| Al 43 | 1.33 | −83.379 | −75.357 | −8.022 | yes |
| O 18 | 1.84 | −125.141 | −117.236 | −7.904 | yes |
| O 20 | 1.92 | −124.928 | −117.141 | −7.787 |  |
| O 19 | 1.93 | −124.269 | −116.955 | −7.314 |  |
| O 21 | 2.08 | −125.073 | −117.251 | −7.822 |  |
| O 22 | 2.09 | −124.748 | −116.875 | −7.873 |  |
| O 23 | 2.17 | −125.391 | −116.611 | −8.780 |  |
| O 24 | 2.21 | −125.175 | −116.726 | −8.449 |  |
| O 25 | 2.28 | −125.500 | −116.816 | −8.684 |  |
| Al 44 | 2.83 | −83.362 | −75.377 | −7.985 |  |
| Sc 45 | 3.57 | −108.338 | −100.950 | −7.388 |  |
| Y 46 | 3.83 | −45.203 | −37.302 | −7.901 |  |
| O 26 | 4.49 | −125.309 | −116.379 | −8.931 |  |
| O 28 | 4.51 | −124.159 | −117.029 | −7.130 |  |
| O 27 | 4.68 | −124.130 | −116.990 | −7.139 |  |
| Hg 48 | 4.88 | −101.910 | −93.772 | −8.138 |  |
| Hg 47 | 4.97 | −101.983 | −93.727 | −8.255 |  |

The 21 inner atoms' mean shift is −7.548 eV, with a scatter of 0.235 about a slope that, if it went on, would drop 1.52 eV from the middle to a side.

No band edges are taken from this face, since its two sides differ, and its middle holds a field of about 0.3 V/Å, in a slab 10 Å thick. Its own highest filled level lies 6.59 and 4.39 eV under the vacuum below and above.

## Limits

The faces are clean and in vacuum. Water, adsorbates or another termination add dipoles, which would move these levels. Spin–orbit coupling is left out, and would move an edge that lies on a heavy element. (001) gives no band edges, since its two sides differ, and its middle holds a field of about 0.3 V/Å, in a slab 10 Å thick.
